# The search for the structures of AlCrGaAgBr8O

The nominal charges in AlCrGaAgBr8O are Al +3, Cr +3, Ga +3, Ag +1, Br -1 and O -2. A search relaxed 40360 starts, in cells of up to 52 atoms, and found 4305 distinct states, numbered from the lowest. These energies come from a learned interatomic potential, not from DFT, and are for static structures at zero pressure. They are in meV per atom above the lowest state. A structure is given by its space group, its conventional cell in Å and degrees, and one atom of each site, with its Wyckoff position and fractional coordinates. Wave vectors and meshes refer to the primitive cell that was calculated, which isn't always the one printed. An atom's neighbours are those within 1.2 times the distance of its nearest, with each distance scaled by the two atoms' covalent radii, and any within the sum of those radii.

## The course of the search

Of the states, 93 lie within 5 meV/atom of the lowest, 165 within 10, 366 within 25, 1698 within 50 and 2916 within 100. After the first search, 3 more lineages each began from starts of their own, and then all were merged. Before the merger the first search ended at +8.0 meV/atom, and the others at +22.6, 0.0 and +29.5. No start reached the lowest state directly: it came from changing or reordering another, so a lower state may well exist. Within 50 meV/atom of it, starts reached 1692 states, 1145 of them only once and 106 twice. By the Chao1 estimate about 6121 more in that range were missed.

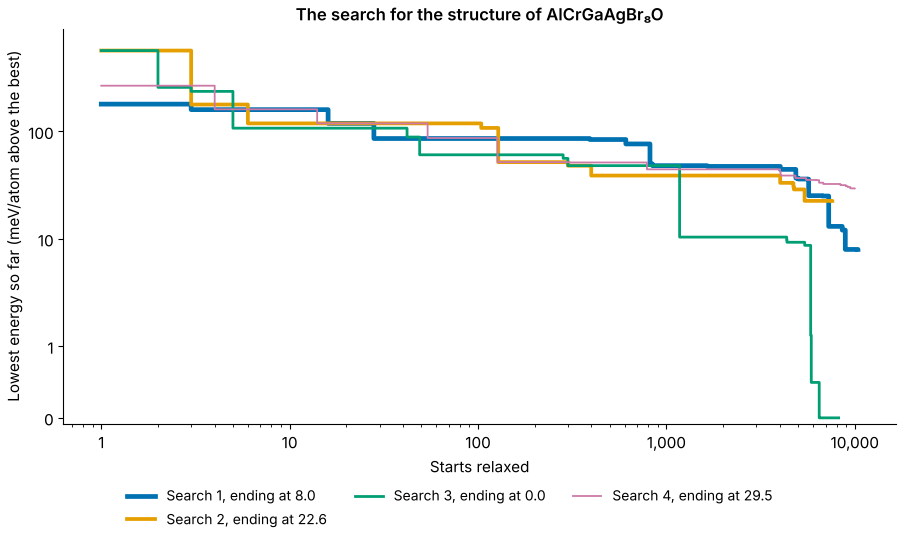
The lowest energy against the number of starts in 4 independent searches, which ended at 8.0, 22.6, 0.0 and 29.5 meV/atom above the lowest state. They were then merged, and 3,960 more starts, not shown, found nothing lower. The energy axis is linear up to 1 meV/atom and logarithmic above.

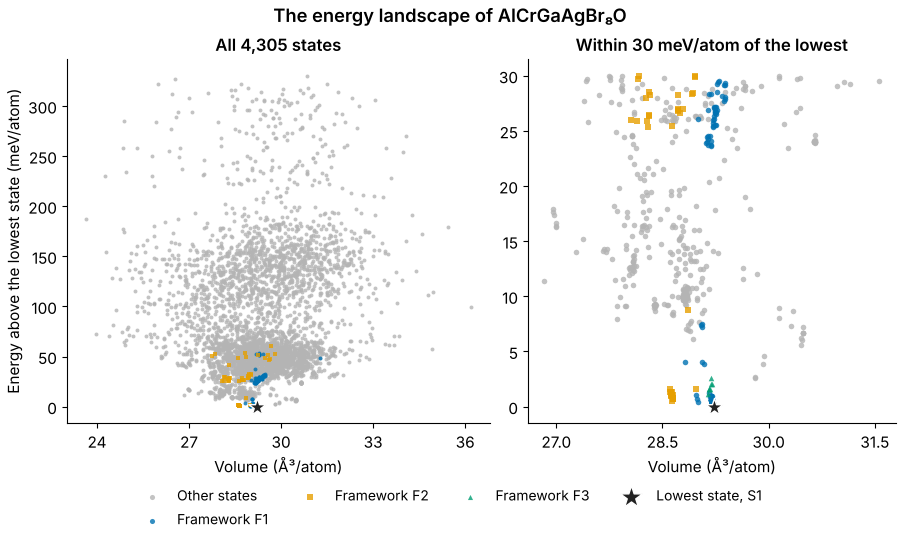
The energy and volume of the 4,305 states that the search relaxed fully, of which 501 lie within 30 meV/atom of the lowest. The lowest, S1, has space group P-1 and 29.22 Å³/atom. Only the lower starts were followed to the end, so high states are under-counted. A framework's colour marks any state that loosely matches its geometry, in a cell of any size.

## The low-lying structures

S1, with 26 atoms in the cell that was calculated:
P-1; a 7.677, b 8.444, c 13.255, α 73.6, β 74.1, γ 70.1
Al 2i 0.205 0.297 0.749
Cr 2i 0.718 0.926 0.408
Ga 2i 0.808 0.122 0.174
Ag 2i 0.759 0.213 0.765
Br 2i 0.231 0.778 0.665
Br 2i 0.119 0.087 0.087
Br 2i 0.577 0.271 0.080
Br 2i 0.373 0.061 0.399
Br 2i 0.606 0.678 0.153
Br 2i 0.677 0.628 0.437
Br 2i 0.952 0.202 0.571
Br 2i 0.096 0.544 0.197
O 2i 0.224 0.088 0.744
Al has 4 Br/O at 1.74–2.37 Å; Cr has 6 Br/O at 1.97–2.55 Å; Ga has 4 Br/O at 1.86–2.41 Å; Ag has 4 Br at 2.61–2.85 Å.
Volume 29.22 Å³/atom. Energy 0.0 meV/atom.
By those neighbours, no two Al share an anion; the Cr polyhedra share edges with one another and form isolated groups; no two Ga share an anion; no two Ag share an anion. All the bonds between cations and anions together form chains.

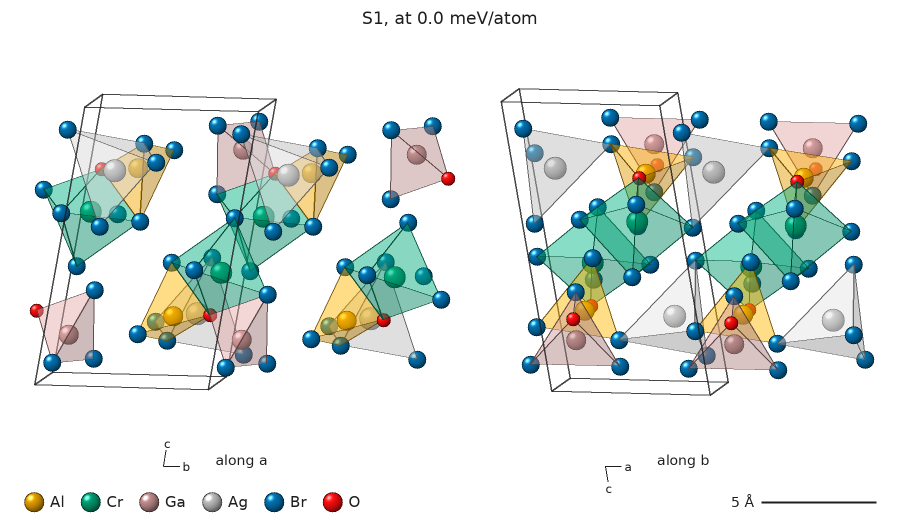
S1, at 0.0 meV/atom, seen along a (left) and along b (right), with its conventional cell outlined. Polyhedra are drawn round Al, Cr, Ga and Ag.

S2, with 52 atoms in the cell that was calculated:
P1; a 8.439, b 13.261, c 14.774, α 97.0, β 102.5, γ 106.4
Al 0.600 0.750 0.897
Al 0.898 0.251 0.601
Al 0.981 0.179 0.096
Al 0.396 0.250 0.101
Cr 0.714 0.409 0.640
Cr 0.784 0.592 0.858
Cr 0.214 0.408 0.140
Cr 0.284 0.592 0.358
Ga 0.473 0.175 0.596
Ga 0.025 0.825 0.903
Ga 0.526 0.827 0.403
Ga 0.093 0.751 0.398
Ag 0.410 0.765 0.619
Ag 0.086 0.234 0.878
Ag 0.906 0.765 0.119
Ag 0.591 0.235 0.379
Br 0.105 0.665 0.883
Br 0.855 0.088 0.943
Br 0.440 0.080 0.711
Br 0.752 0.400 0.813
Br 0.646 0.914 0.558
Br 0.393 0.335 0.615
Br 0.746 0.601 0.686
Br 0.059 0.921 0.788
Br 0.019 0.153 0.696
Br 0.032 0.437 0.660
Br 0.320 0.571 0.523
Br 0.481 0.847 0.802
Br 0.405 0.197 0.950
Br 0.177 0.429 0.975
Br 0.466 0.564 0.838
Br 0.090 0.804 0.551
Br 0.607 0.666 0.384
Br 0.353 0.087 0.440
Br 0.940 0.082 0.208
Br 0.252 0.399 0.312
Br 0.147 0.912 0.059
Br 0.893 0.334 0.115
Br 0.247 0.600 0.185
Br 0.560 0.922 0.287
Br 0.516 0.153 0.196
Br 0.532 0.436 0.160
Br 0.822 0.571 0.024
Br 0.978 0.851 0.301
Br 0.907 0.197 0.450
Br 0.677 0.430 0.475
Br 0.965 0.562 0.336
Br 0.591 0.804 0.047
O 0.800 0.744 0.888
O 0.699 0.257 0.611
O 0.302 0.743 0.387
O 0.196 0.254 0.110
Al has 4 Br/O at 1.74–2.38 Å; Cr has 6 Br/O at 1.95–2.55 Å; Ga has 4 Br/O at 1.84–2.42 Å; Ag has 4 Br at 2.60–2.88 Å.
Volume 29.20 Å³/atom. Energy +0.3 meV/atom.
By those neighbours, the Al polyhedra share corners with one another and form isolated groups; the Cr polyhedra share edges with one another and form isolated groups; the Ga polyhedra share corners with one another and form isolated groups; no two Ag share an anion. All the bonds between cations and anions together form chains.

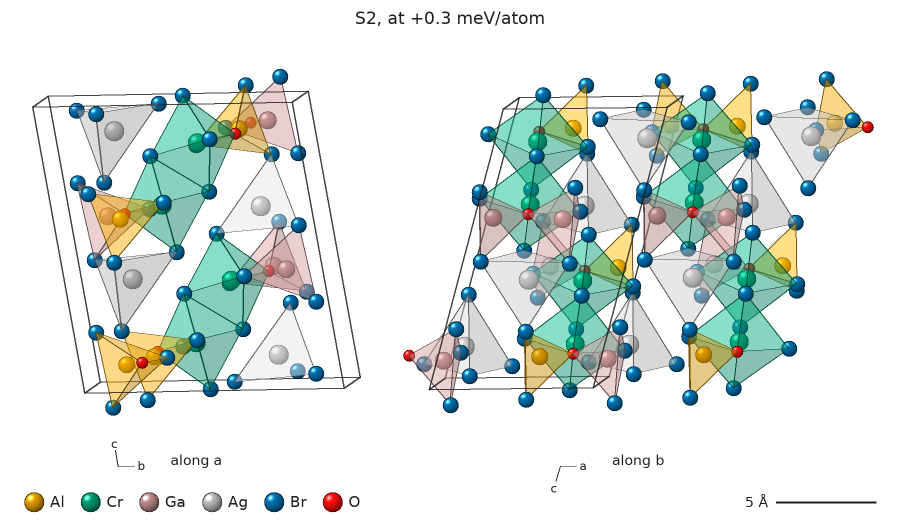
S2, at +0.3 meV/atom, seen along a (left) and along b (right), with its conventional cell outlined. Polyhedra are drawn round Al, Cr, Ga and Ag.

S3, with 52 atoms in the cell that was calculated:
P1; a 9.263, b 13.210, c 13.262, α 70.2, β 88.2, γ 84.2
Al 0.345 0.540 0.821
Al 0.046 0.250 0.749
Al 0.454 0.250 0.251
Al 0.546 0.750 0.750
Cr 0.896 0.178 0.592
Cr 0.104 0.822 0.408
Cr 0.396 0.678 0.592
Cr 0.604 0.322 0.408
Ga 0.658 0.465 0.174
Ga 0.949 0.746 0.249
Ga 0.842 0.035 0.825
Ga 0.158 0.965 0.174
Ag 0.273 0.514 0.234
Ag 0.725 0.483 0.766
Ag 0.775 0.016 0.235
Ag 0.226 0.985 0.766
Br 0.729 0.495 0.335
Br 0.015 0.897 0.913
Br 0.156 0.575 0.918
Br 0.156 0.783 0.601
Br 0.984 0.103 0.086
Br 0.274 0.505 0.666
Br 0.844 0.216 0.399
Br 0.847 0.423 0.079
Br 0.965 0.358 0.847
Br 0.026 0.347 0.563
Br 0.375 0.425 0.429
Br 0.036 0.641 0.149
Br 0.776 0.679 0.803
Br 0.626 0.577 0.571
Br 0.977 0.651 0.438
Br 0.223 0.321 0.197
Br 0.226 0.996 0.335
Br 0.512 0.400 0.912
Br 0.652 0.077 0.920
Br 0.656 0.283 0.600
Br 0.485 0.604 0.088
Br 0.772 0.005 0.665
Br 0.345 0.717 0.400
Br 0.348 0.925 0.079
Br 0.464 0.857 0.848
Br 0.524 0.847 0.564
Br 0.873 0.922 0.429
Br 0.536 0.142 0.153
Br 0.277 0.179 0.803
Br 0.125 0.076 0.571
Br 0.474 0.153 0.437
Br 0.717 0.822 0.196
O 0.070 0.845 0.257
O 0.932 0.155 0.743
O 0.568 0.345 0.256
O 0.432 0.654 0.746
Al has 4 Br/O at 1.74–2.38 Å; Cr has 6 Br/O at 1.95–2.55 Å; Ga has 4 Br/O at 1.84–2.42 Å; Ag has 4 Br at 2.60–2.88 Å.
Volume 29.20 Å³/atom. Energy +0.3 meV/atom.
By those neighbours, the Al polyhedra share corners with one another and form isolated groups; the Cr polyhedra share edges with one another and form isolated groups; the Ga polyhedra share corners with one another and form isolated groups; no two Ag share an anion. All the bonds between cations and anions together form chains.

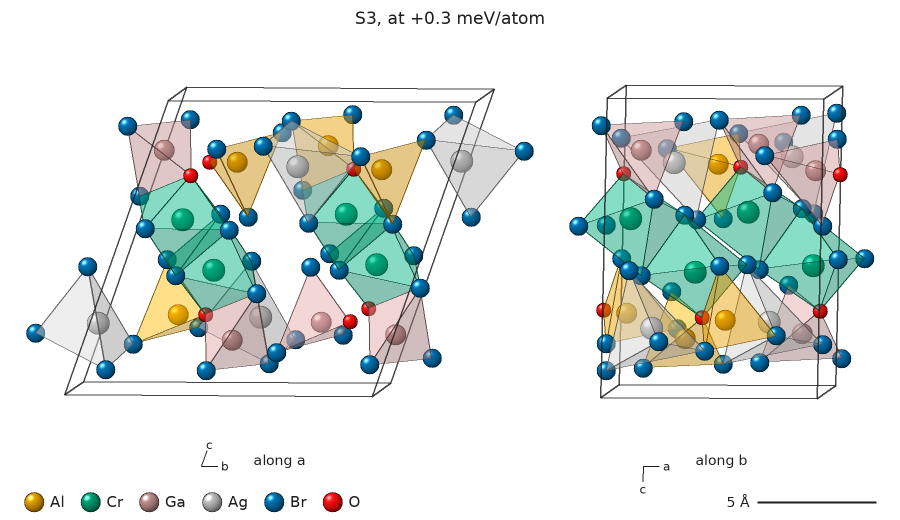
S3, at +0.3 meV/atom, seen along a (left) and along b (right), with its conventional cell outlined. Polyhedra are drawn round Al, Cr, Ga and Ag.

S4, with 52 atoms in the cell that was calculated:
P1; a 7.672, b 13.260, c 15.986, α 99.7, β 96.8, γ 105.8
Al 0.863 0.822 0.056
Al 0.148 0.749 0.351
Al 0.853 0.251 0.648
Al 0.649 0.750 0.851
Cr 0.182 0.592 0.462
Cr 0.318 0.408 0.036
Cr 0.681 0.592 0.962
Cr 0.819 0.408 0.536
Ga 0.633 0.174 0.438
Ga 0.355 0.249 0.152
Ga 0.369 0.825 0.561
Ga 0.130 0.174 0.938
Ag 0.865 0.236 0.105
Ag 0.635 0.765 0.393
Ag 0.366 0.235 0.605
Ag 0.138 0.766 0.896
Br 0.621 0.335 0.388
Br 0.155 0.912 0.043
Br 0.715 0.918 0.134
Br 0.403 0.601 0.029
Br 0.339 0.087 0.456
Br 0.879 0.667 0.110
Br 0.097 0.399 0.469
Br 0.789 0.079 0.364
Br 0.946 0.847 0.339
Br 0.992 0.563 0.313
Br 0.053 0.430 0.101
Br 0.557 0.149 0.160
Br 0.370 0.803 0.271
Br 0.448 0.570 0.398
Br 0.511 0.438 0.185
Br 0.127 0.197 0.230
Br 0.120 0.335 0.888
Br 0.663 0.913 0.543
Br 0.213 0.920 0.635
Br 0.904 0.601 0.530
Br 0.836 0.088 0.955
Br 0.380 0.665 0.610
Br 0.597 0.400 0.969
Br 0.285 0.079 0.863
Br 0.446 0.847 0.838
Br 0.492 0.564 0.814
Br 0.553 0.429 0.600
Br 0.055 0.153 0.660
Br 0.870 0.802 0.772
Br 0.947 0.571 0.898
Br 0.009 0.437 0.685
Br 0.631 0.197 0.727
O 0.266 0.258 0.042
O 0.234 0.744 0.455
O 0.768 0.257 0.543
O 0.735 0.746 0.956
Al has 4 Br/O at 1.74–2.38 Å; Cr has 6 Br/O at 1.95–2.55 Å; Ga has 4 Br/O at 1.84–2.42 Å; Ag has 4 Br at 2.60–2.88 Å.
Volume 29.21 Å³/atom. Energy +0.3 meV/atom.
By those neighbours, the Al polyhedra share corners with one another and form isolated groups; the Cr polyhedra share edges with one another and form isolated groups; the Ga polyhedra share corners with one another and form isolated groups; no two Ag share an anion. All the bonds between cations and anions together form chains.

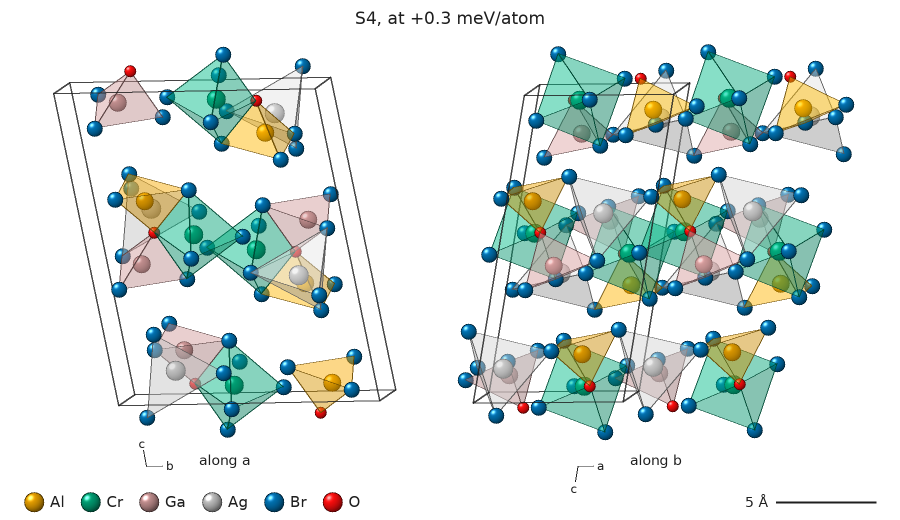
S4, at +0.3 meV/atom, seen along a (left) and along b (right), with its conventional cell outlined. Polyhedra are drawn round Al, Cr, Ga and Ag.

S5, with 52 atoms in the cell that was calculated:
P1; a 8.442, b 13.387, c 14.773, α 68.7, β 77.5, γ 85.1
Al 0.227 0.252 0.476
Al 0.774 0.750 0.523
Al 0.106 0.178 0.008
Al 0.727 0.250 0.977
Cr 0.511 0.592 0.563
Cr 0.489 0.409 0.436
Cr 0.010 0.591 0.063
Cr 0.989 0.408 0.937
Ga 0.386 0.826 0.491
Ga 0.613 0.175 0.509
Ga 0.886 0.826 0.990
Ga 0.281 0.750 0.024
Ag 0.029 0.233 0.762
Ag 0.970 0.765 0.237
Ag 0.527 0.235 0.262
Ag 0.476 0.765 0.738
Br 0.774 0.336 0.448
Br 0.807 0.913 0.102
Br 0.399 0.921 0.329
Br 0.553 0.601 0.386
Br 0.188 0.088 0.900
Br 0.226 0.665 0.552
Br 0.447 0.400 0.614
Br 0.599 0.081 0.672
Br 0.942 0.847 0.379
Br 0.815 0.563 0.557
Br 0.036 0.428 0.761
Br 0.057 0.153 0.619
Br 0.309 0.802 0.151
Br 0.963 0.570 0.239
Br 0.185 0.437 0.442
Br 0.692 0.197 0.853
Br 0.272 0.333 0.949
Br 0.311 0.913 0.603
Br 0.901 0.921 0.827
Br 0.052 0.599 0.886
Br 0.690 0.087 0.397
Br 0.725 0.665 0.051
Br 0.946 0.399 0.114
Br 0.099 0.081 0.168
Br 0.446 0.850 0.878
Br 0.314 0.561 0.057
Br 0.537 0.430 0.261
Br 0.558 0.153 0.121
Br 0.810 0.803 0.646
Br 0.463 0.570 0.739
Br 0.685 0.436 0.943
Br 0.192 0.198 0.352
O 0.429 0.257 0.483
O 0.571 0.744 0.516
O 0.930 0.254 0.984
O 0.068 0.742 0.016
Al has 4 Br/O at 1.74–2.38 Å; Cr has 6 Br/O at 1.95–2.55 Å; Ga has 4 Br/O at 1.84–2.42 Å; Ag has 4 Br at 2.60–2.88 Å.
Volume 29.20 Å³/atom. Energy +0.3 meV/atom.
By those neighbours, the Al polyhedra share corners with one another and form isolated groups; the Cr polyhedra share edges with one another and form isolated groups; the Ga polyhedra share corners with one another and form isolated groups; no two Ag share an anion. All the bonds between cations and anions together form chains.

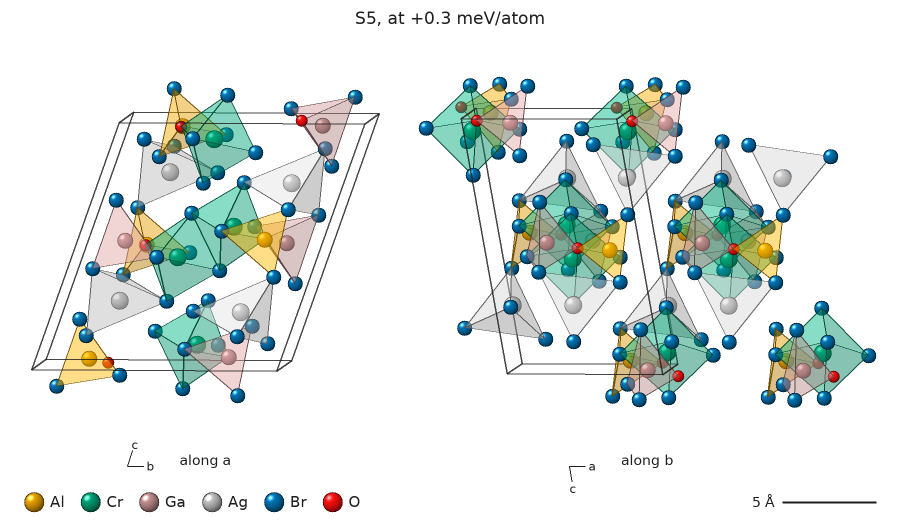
S5, at +0.3 meV/atom, seen along a (left) and along b (right), with its conventional cell outlined. Polyhedra are drawn round Al, Cr, Ga and Ag.

S6, with 52 atoms in the cell that was calculated:
P1; a 9.264, b 13.207, c 13.388, α 97.0, β 109.1, γ 95.8
Al 0.065 0.950 0.822
Al 0.329 0.625 0.750
Al 0.172 0.875 0.252
Al 0.829 0.124 0.751
Cr 0.101 0.026 0.409
Cr 0.400 0.474 0.593
Cr 0.601 0.526 0.409
Cr 0.900 0.974 0.593
Ga 0.430 0.552 0.175
Ga 0.930 0.052 0.175
Ga 0.572 0.448 0.826
Ga 0.677 0.371 0.250
Ag 0.658 0.865 0.767
Ag 0.843 0.633 0.236
Ag 0.158 0.368 0.767
Ag 0.345 0.131 0.236
Br 0.060 0.838 0.667
Br 0.060 0.147 0.089
Br 0.192 0.464 0.079
Br 0.356 0.417 0.400
Br 0.443 0.353 0.914
Br 0.441 0.663 0.336
Br 0.145 0.083 0.602
Br 0.303 0.034 0.919
Br 0.040 0.719 0.154
Br 0.243 0.871 0.438
Br 0.661 0.862 0.572
Br 0.459 0.781 0.848
Br 0.882 0.420 0.197
Br 0.841 0.637 0.430
Br 0.257 0.629 0.565
Br 0.626 0.080 0.804
Br 0.560 0.337 0.666
Br 0.560 0.646 0.087
Br 0.693 0.963 0.080
Br 0.856 0.916 0.401
Br 0.944 0.856 0.913
Br 0.940 0.162 0.336
Br 0.645 0.583 0.602
Br 0.809 0.536 0.921
Br 0.540 0.215 0.150
Br 0.743 0.371 0.439
Br 0.161 0.362 0.572
Br 0.960 0.281 0.848
Br 0.376 0.919 0.198
Br 0.340 0.138 0.430
Br 0.758 0.128 0.565
Br 0.126 0.580 0.804
O 0.440 0.527 0.745
O 0.061 0.972 0.258
O 0.942 0.027 0.747
O 0.560 0.474 0.258
Al has 4 Br/O at 1.74–2.38 Å; Cr has 6 Br/O at 1.95–2.55 Å; Ga has 4 Br/O at 1.84–2.42 Å; Ag has 4 Br at 2.60–2.88 Å.
Volume 29.21 Å³/atom. Energy +0.3 meV/atom.
By those neighbours, the Al polyhedra share corners with one another and form isolated groups; the Cr polyhedra share edges with one another and form isolated groups; the Ga polyhedra share corners with one another and form isolated groups; no two Ag share an anion. All the bonds between cations and anions together form chains.

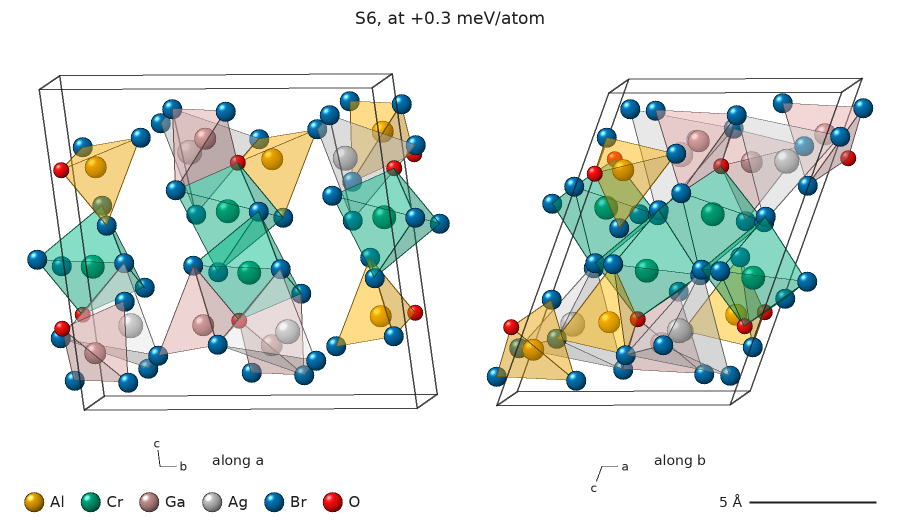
S6, at +0.3 meV/atom, seen along a (left) and along b (right), with its conventional cell outlined. Polyhedra are drawn round Al, Cr, Ga and Ag.

S7, with 52 atoms in the cell that was calculated:
P1; a 9.265, b 13.208, c 13.384, α 97.0, β 109.1, γ 95.8
Al 0.329 0.626 0.749
Al 0.172 0.875 0.251
Al 0.935 0.049 0.178
Al 0.672 0.375 0.251
Cr 0.101 0.026 0.408
Cr 0.400 0.474 0.592
Cr 0.601 0.526 0.408
Cr 0.901 0.974 0.592
Ga 0.431 0.553 0.175
Ga 0.072 0.947 0.826
Ga 0.570 0.448 0.826
Ga 0.825 0.129 0.751
Ag 0.660 0.867 0.766
Ag 0.845 0.632 0.235
Ag 0.155 0.369 0.764
Ag 0.343 0.133 0.233
Br 0.061 0.837 0.665
Br 0.056 0.143 0.088
Br 0.193 0.465 0.081
Br 0.356 0.417 0.400
Br 0.440 0.354 0.913
Br 0.442 0.663 0.336
Br 0.145 0.083 0.600
Br 0.310 0.035 0.922
Br 0.042 0.719 0.153
Br 0.243 0.871 0.436
Br 0.660 0.863 0.571
Br 0.461 0.782 0.847
Br 0.875 0.419 0.197
Br 0.841 0.638 0.430
Br 0.258 0.629 0.563
Br 0.620 0.080 0.804
Br 0.560 0.337 0.665
Br 0.560 0.647 0.088
Br 0.698 0.965 0.082
Br 0.857 0.916 0.399
Br 0.943 0.852 0.913
Br 0.940 0.161 0.333
Br 0.645 0.583 0.601
Br 0.807 0.537 0.921
Br 0.541 0.219 0.152
Br 0.743 0.371 0.436
Br 0.160 0.362 0.571
Br 0.962 0.285 0.851
Br 0.376 0.920 0.197
Br 0.340 0.138 0.428
Br 0.758 0.129 0.562
Br 0.125 0.582 0.803
O 0.439 0.528 0.744
O 0.059 0.973 0.254
O 0.942 0.026 0.743
O 0.561 0.473 0.257
Al has 4 Br/O at 1.74–2.38 Å; Cr has 6 Br/O at 1.95–2.55 Å; Ga has 4 Br/O at 1.84–2.42 Å; Ag has 4 Br at 2.60–2.88 Å.
Volume 29.20 Å³/atom. Energy +0.3 meV/atom.
By those neighbours, the Al polyhedra share corners with one another and form isolated groups; the Cr polyhedra share edges with one another and form isolated groups; the Ga polyhedra share corners with one another and form isolated groups; no two Ag share an anion. All the bonds between cations and anions together form chains.

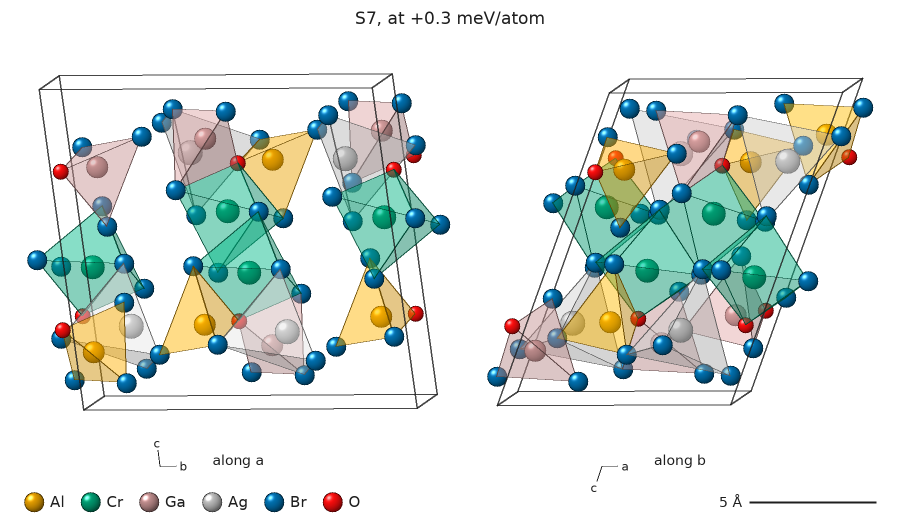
S7, at +0.3 meV/atom, seen along a (left) and along b (right), with its conventional cell outlined. Polyhedra are drawn round Al, Cr, Ga and Ag.

S8, with 52 atoms in the cell that was calculated:
P1; a 8.441, b 13.260, c 14.769, α 97.0, β 102.5, γ 106.4
Al 0.600 0.750 0.897
Al 0.981 0.179 0.095
Al 0.100 0.750 0.396
Al 0.396 0.251 0.101
Cr 0.714 0.409 0.639
Cr 0.784 0.592 0.858
Cr 0.213 0.409 0.140
Cr 0.284 0.593 0.358
Ga 0.473 0.175 0.595
Ga 0.025 0.826 0.903
Ga 0.905 0.250 0.599
Ga 0.525 0.826 0.402
Ag 0.407 0.766 0.619
Ag 0.088 0.235 0.877
Ag 0.906 0.766 0.119
Ag 0.587 0.236 0.379
Br 0.105 0.665 0.883
Br 0.856 0.089 0.942
Br 0.440 0.080 0.710
Br 0.751 0.400 0.812
Br 0.646 0.914 0.558
Br 0.392 0.335 0.614
Br 0.746 0.602 0.685
Br 0.059 0.920 0.787
Br 0.021 0.150 0.695
Br 0.033 0.439 0.661
Br 0.322 0.572 0.523
Br 0.481 0.848 0.802
Br 0.406 0.198 0.950
Br 0.176 0.429 0.974
Br 0.466 0.564 0.837
Br 0.092 0.804 0.547
Br 0.605 0.665 0.382
Br 0.352 0.087 0.439
Br 0.939 0.082 0.207
Br 0.252 0.400 0.312
Br 0.147 0.912 0.058
Br 0.893 0.334 0.114
Br 0.246 0.601 0.185
Br 0.558 0.921 0.286
Br 0.516 0.153 0.196
Br 0.531 0.437 0.160
Br 0.821 0.571 0.023
Br 0.980 0.848 0.302
Br 0.907 0.197 0.445
Br 0.678 0.430 0.474
Br 0.966 0.564 0.337
Br 0.591 0.804 0.047
O 0.800 0.744 0.887
O 0.697 0.258 0.610
O 0.299 0.744 0.386
O 0.196 0.255 0.110
Al has 4 Br/O at 1.74–2.38 Å; Cr has 6 Br/O at 1.95–2.55 Å; Ga has 4 Br/O at 1.84–2.42 Å; Ag has 4 Br at 2.60–2.88 Å.
Volume 29.20 Å³/atom. Energy +0.3 meV/atom.
By those neighbours, the Al polyhedra share corners with one another and form isolated groups; the Cr polyhedra share edges with one another and form isolated groups; the Ga polyhedra share corners with one another and form isolated groups; no two Ag share an anion. All the bonds between cations and anions together form chains.

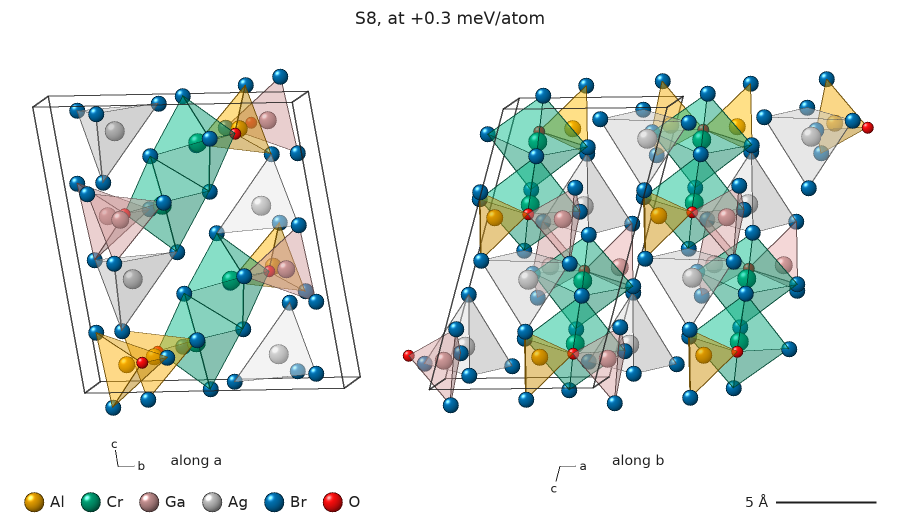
S8, at +0.3 meV/atom, seen along a (left) and along b (right), with its conventional cell outlined. Polyhedra are drawn round Al, Cr, Ga and Ag.

S9, with 52 atoms in the cell that was calculated:
P1; a 7.673, b 8.441, c 25.300, α 81.9, β 82.5, γ 70.0
Al 0.201 0.061 0.122
Al 0.356 0.408 0.373
Al 0.672 0.940 0.658
Al 0.700 0.566 0.622
Cr 0.355 0.107 0.452
Cr 0.202 0.362 0.043
Cr 0.858 0.602 0.952
Cr 0.699 0.867 0.543
Ga 0.383 0.027 0.335
Ga 0.174 0.442 0.160
Ga 0.885 0.523 0.834
Ga 0.857 0.913 0.872
Ag 0.639 0.137 0.130
Ag 0.920 0.332 0.365
Ag 0.136 0.645 0.631
Ag 0.421 0.825 0.865
Br 0.216 0.622 0.080
Br 0.442 0.363 0.204
Br 0.342 0.847 0.415
Br 0.705 0.976 0.447
Br 0.116 0.105 0.291
Br 0.014 0.224 0.462
Br 0.853 0.492 0.048
Br 0.896 0.544 0.208
Br 0.595 0.482 0.324
Br 0.381 0.390 0.466
Br 0.544 0.244 0.033
Br 0.963 0.986 0.171
Br 0.662 0.924 0.288
Br 0.082 0.594 0.346
Br 0.176 0.078 0.029
Br 0.475 0.874 0.150
Br 0.712 0.125 0.581
Br 0.616 0.601 0.791
Br 0.162 0.422 0.786
Br 0.208 0.470 0.947
Br 0.933 0.868 0.703
Br 0.844 0.341 0.915
Br 0.350 0.997 0.548
Br 0.400 0.045 0.706
Br 0.101 0.980 0.822
Br 0.886 0.884 0.966
Br 0.040 0.749 0.533
Br 0.461 0.491 0.671
Br 0.577 0.096 0.846
Br 0.516 0.720 0.962
Br 0.673 0.584 0.529
Br 0.975 0.380 0.648
O 0.185 0.272 0.119
O 0.373 0.196 0.376
O 0.682 0.778 0.620
O 0.875 0.689 0.876
Al has 4 Br/O at 1.74–2.38 Å; Cr has 6 Br/O at 1.95–2.55 Å; Ga has 4 Br/O at 1.84–2.42 Å; Ag has 4 Br at 2.60–2.88 Å.
Volume 29.20 Å³/atom. Energy +0.3 meV/atom.
By those neighbours, the Al polyhedra share corners with one another and form isolated groups; the Cr polyhedra share edges with one another and form isolated groups; the Ga polyhedra share corners with one another and form isolated groups; no two Ag share an anion. All the bonds between cations and anions together form chains.

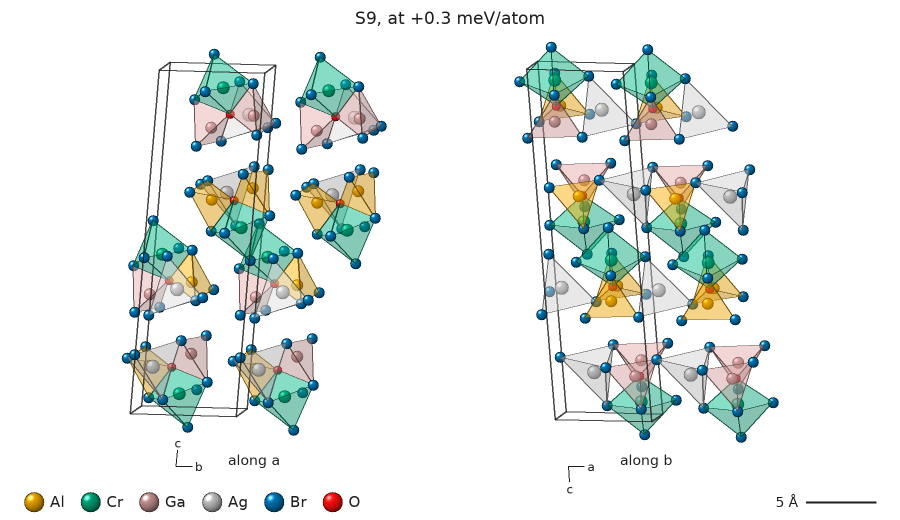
S9, at +0.3 meV/atom, seen along a (left) and along b (right), with its conventional cell outlined. Polyhedra are drawn round Al, Cr, Ga and Ag.

S10, with 52 atoms in the cell that was calculated:
P1; a 7.675, b 13.559, c 15.980, α 66.9, β 83.2, γ 86.9
Al 0.430 0.678 0.858
Al 0.706 0.249 0.982
Al 0.253 0.750 0.028
Al 0.752 0.750 0.528
Cr 0.363 0.908 0.838
Cr 0.594 0.091 0.172
Cr 0.864 0.908 0.338
Cr 0.092 0.091 0.672
Ga 0.523 0.325 0.153
Ga 0.935 0.674 0.356
Ga 0.023 0.326 0.653
Ga 0.208 0.250 0.477
Ag 0.226 0.265 0.016
Ag 0.735 0.733 0.991
Ag 0.726 0.264 0.518
Ag 0.230 0.734 0.494
Br 0.433 0.164 0.284
Br 0.728 0.420 0.179
Br 0.234 0.582 0.830
Br 0.080 0.899 0.776
Br 0.678 0.588 0.916
Br 0.523 0.833 0.727
Br 0.876 0.100 0.235
Br 0.956 0.348 0.920
Br 0.001 0.653 0.089
Br 0.189 0.936 0.973
Br 0.316 0.071 0.119
Br 0.272 0.412 0.094
Br 0.946 0.696 0.635
Br 0.640 0.928 0.892
Br 0.769 0.063 0.037
Br 0.007 0.303 0.372
Br 0.930 0.165 0.784
Br 0.225 0.421 0.681
Br 0.185 0.586 0.418
Br 0.582 0.899 0.274
Br 0.732 0.580 0.329
Br 0.027 0.835 0.226
Br 0.375 0.099 0.736
Br 0.462 0.349 0.418
Br 0.501 0.652 0.589
Br 0.689 0.936 0.472
Br 0.816 0.070 0.618
Br 0.773 0.413 0.591
Br 0.448 0.696 0.134
Br 0.141 0.929 0.391
Br 0.270 0.061 0.539
Br 0.511 0.303 0.875
O 0.618 0.243 0.089
O 0.340 0.754 0.921
O 0.117 0.242 0.591
O 0.840 0.756 0.421
Al has 4 Br/O at 1.74–2.38 Å; Cr has 6 Br/O at 1.95–2.55 Å; Ga has 4 Br/O at 1.84–2.42 Å; Ag has 4 Br at 2.60–2.88 Å.
Volume 29.21 Å³/atom. Energy +0.3 meV/atom.
By those neighbours, the Al polyhedra share corners with one another and form isolated groups; the Cr polyhedra share edges with one another and form isolated groups; the Ga polyhedra share corners with one another and form isolated groups; no two Ag share an anion. All the bonds between cations and anions together form chains.

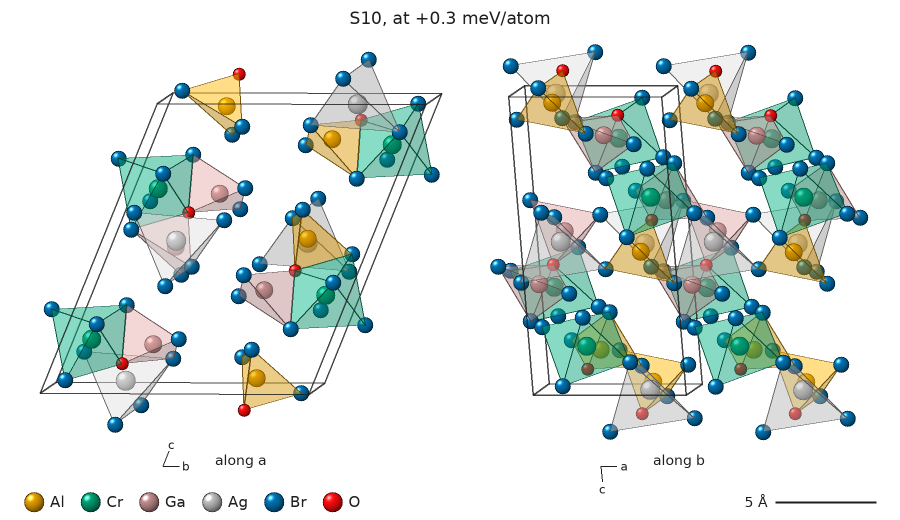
S10, at +0.3 meV/atom, seen along a (left) and along b (right), with its conventional cell outlined. Polyhedra are drawn round Al, Cr, Ga and Ag.

S11, with 52 atoms in the cell that was calculated:
P1; a 8.443, b 13.261, c 14.772, α 97.0, β 102.5, γ 106.4
Al 0.481 0.179 0.596
Al 0.600 0.750 0.896
Al 0.895 0.251 0.601
Al 0.397 0.251 0.100
Cr 0.713 0.409 0.640
Cr 0.783 0.593 0.858
Cr 0.214 0.409 0.139
Cr 0.283 0.592 0.358
Ga 0.025 0.826 0.902
Ga 0.972 0.175 0.095
Ga 0.525 0.826 0.402
Ga 0.092 0.751 0.398
Ag 0.409 0.765 0.618
Ag 0.091 0.235 0.878
Ag 0.905 0.766 0.119
Ag 0.585 0.234 0.377
Br 0.105 0.666 0.883
Br 0.852 0.087 0.939
Br 0.439 0.082 0.708
Br 0.751 0.400 0.812
Br 0.646 0.914 0.558
Br 0.392 0.334 0.615
Br 0.746 0.601 0.685
Br 0.059 0.921 0.787
Br 0.015 0.153 0.695
Br 0.030 0.437 0.660
Br 0.319 0.570 0.523
Br 0.480 0.848 0.801
Br 0.406 0.197 0.950
Br 0.176 0.430 0.974
Br 0.465 0.564 0.837
Br 0.089 0.803 0.551
Br 0.605 0.666 0.383
Br 0.354 0.089 0.443
Br 0.939 0.081 0.210
Br 0.251 0.399 0.311
Br 0.144 0.914 0.058
Br 0.892 0.336 0.114
Br 0.246 0.601 0.185
Br 0.558 0.922 0.287
Br 0.517 0.154 0.195
Br 0.532 0.437 0.159
Br 0.821 0.572 0.023
Br 0.977 0.851 0.302
Br 0.904 0.198 0.450
Br 0.676 0.429 0.475
Br 0.964 0.562 0.336
Br 0.591 0.804 0.047
O 0.799 0.745 0.887
O 0.695 0.255 0.610
O 0.301 0.743 0.387
O 0.198 0.257 0.110
Al has 4 Br/O at 1.74–2.38 Å; Cr has 6 Br/O at 1.95–2.55 Å; Ga has 4 Br/O at 1.84–2.42 Å; Ag has 4 Br at 2.60–2.88 Å.
Volume 29.20 Å³/atom. Energy +0.3 meV/atom.
By those neighbours, the Al polyhedra share corners with one another and form isolated groups; the Cr polyhedra share edges with one another and form isolated groups; the Ga polyhedra share corners with one another and form isolated groups; no two Ag share an anion. All the bonds between cations and anions together form chains.

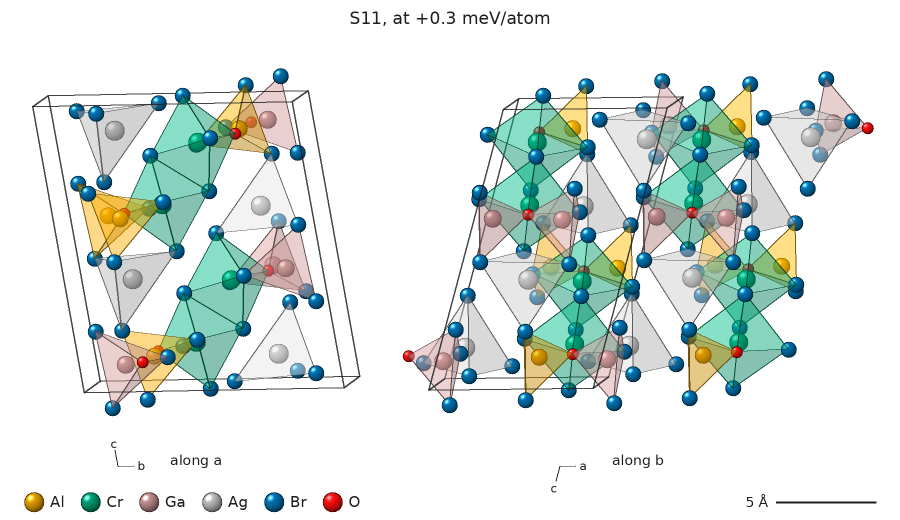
S11, at +0.3 meV/atom, seen along a (left) and along b (right), with its conventional cell outlined. Polyhedra are drawn round Al, Cr, Ga and Ag.

S12, with 52 atoms in the cell that was calculated:
P1; a 7.672, b 8.444, c 25.294, α 81.9, β 82.5, γ 70.0
Al 0.189 0.064 0.120
Al 0.663 0.938 0.657
Al 0.690 0.564 0.621
Al 0.847 0.906 0.871
Cr 0.345 0.104 0.450
Cr 0.190 0.365 0.042
Cr 0.846 0.605 0.950
Cr 0.690 0.865 0.542
Ga 0.373 0.025 0.333
Ga 0.162 0.445 0.159
Ga 0.344 0.415 0.371
Ga 0.874 0.525 0.833
Ag 0.626 0.140 0.129
Ag 0.910 0.325 0.364
Ag 0.128 0.644 0.629
Ag 0.409 0.831 0.863
Br 0.204 0.625 0.078
Br 0.429 0.366 0.203
Br 0.331 0.844 0.413
Br 0.695 0.973 0.446
Br 0.105 0.104 0.289
Br 0.004 0.223 0.461
Br 0.841 0.496 0.046
Br 0.884 0.547 0.206
Br 0.588 0.483 0.321
Br 0.373 0.387 0.466
Br 0.532 0.248 0.031
Br 0.950 0.990 0.169
Br 0.651 0.924 0.285
Br 0.064 0.597 0.345
Br 0.164 0.082 0.027
Br 0.463 0.878 0.148
Br 0.702 0.123 0.579
Br 0.605 0.602 0.790
Br 0.152 0.423 0.786
Br 0.196 0.475 0.946
Br 0.924 0.867 0.702
Br 0.833 0.345 0.914
Br 0.340 0.994 0.547
Br 0.390 0.043 0.705
Br 0.085 0.980 0.822
Br 0.873 0.888 0.964
Br 0.031 0.747 0.532
Br 0.965 0.379 0.647
Br 0.572 0.092 0.845
Br 0.505 0.722 0.961
Br 0.664 0.581 0.528
Br 0.452 0.489 0.670
O 0.173 0.276 0.118
O 0.362 0.191 0.375
O 0.673 0.776 0.619
O 0.863 0.694 0.874
Al has 4 Br/O at 1.74–2.39 Å; Cr has 6 Br/O at 1.95–2.55 Å; Ga has 4 Br/O at 1.84–2.42 Å; Ag has 4 Br at 2.60–2.89 Å.
Volume 29.21 Å³/atom. Energy +0.3 meV/atom.
By those neighbours, the Al polyhedra share corners with one another and form isolated groups; the Cr polyhedra share edges with one another and form isolated groups; the Ga polyhedra share corners with one another and form isolated groups; no two Ag share an anion. All the bonds between cations and anions together form chains.

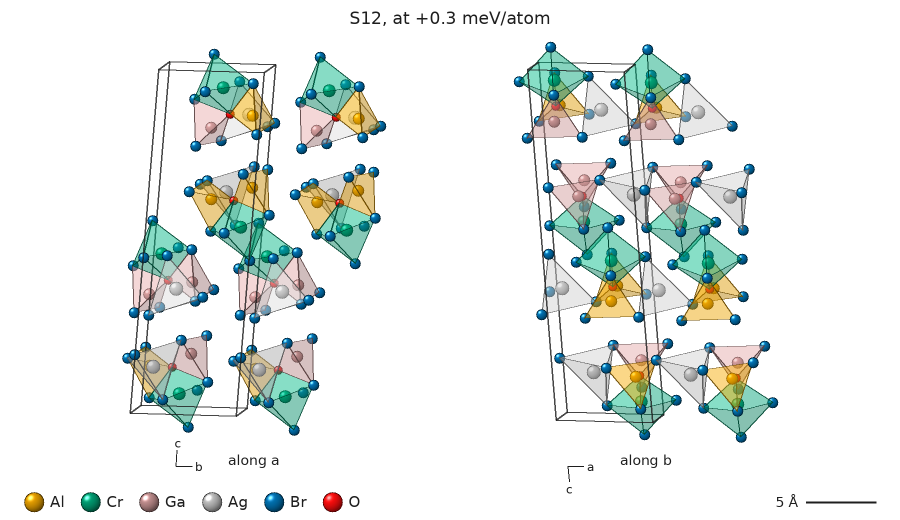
S12, at +0.3 meV/atom, seen along a (left) and along b (right), with its conventional cell outlined. Polyhedra are drawn round Al, Cr, Ga and Ag.

S13, with 52 atoms in the cell that was calculated:
P1; a 9.264, b 13.208, c 13.261, α 70.2, β 88.2, γ 84.2
Al 0.952 0.751 0.249
Al 0.154 0.960 0.177
Al 0.452 0.251 0.248
Al 0.545 0.752 0.748
Cr 0.894 0.179 0.590
Cr 0.103 0.823 0.406
Cr 0.395 0.679 0.590
Cr 0.602 0.323 0.406
Ga 0.341 0.537 0.824
Ga 0.656 0.466 0.173
Ga 0.050 0.254 0.749
Ga 0.841 0.035 0.824
Ag 0.272 0.515 0.233
Ag 0.726 0.487 0.764
Ag 0.773 0.018 0.232
Ag 0.223 0.985 0.763
Br 0.725 0.497 0.334
Br 0.014 0.897 0.911
Br 0.152 0.578 0.919
Br 0.155 0.784 0.598
Br 0.987 0.100 0.086
Br 0.271 0.506 0.664
Br 0.842 0.218 0.397
Br 0.846 0.426 0.079
Br 0.963 0.360 0.849
Br 0.021 0.349 0.561
Br 0.372 0.424 0.428
Br 0.034 0.643 0.152
Br 0.775 0.681 0.802
Br 0.624 0.577 0.570
Br 0.974 0.654 0.435
Br 0.222 0.322 0.194
Br 0.226 0.996 0.331
Br 0.515 0.399 0.911
Br 0.651 0.075 0.920
Br 0.654 0.284 0.599
Br 0.483 0.605 0.086
Br 0.771 0.005 0.663
Br 0.343 0.717 0.398
Br 0.342 0.925 0.080
Br 0.462 0.859 0.845
Br 0.524 0.848 0.561
Br 0.874 0.925 0.427
Br 0.535 0.144 0.150
Br 0.282 0.179 0.802
Br 0.124 0.079 0.568
Br 0.473 0.154 0.434
Br 0.722 0.823 0.196
O 0.067 0.847 0.252
O 0.929 0.155 0.741
O 0.566 0.346 0.254
O 0.431 0.657 0.742
Al has 4 Br/O at 1.74–2.38 Å; Cr has 6 Br/O at 1.95–2.55 Å; Ga has 4 Br/O at 1.84–2.42 Å; Ag has 4 Br at 2.60–2.88 Å.
Volume 29.20 Å³/atom. Energy +0.3 meV/atom.
By those neighbours, the Al polyhedra share corners with one another and form isolated groups; the Cr polyhedra share edges with one another and form isolated groups; the Ga polyhedra share corners with one another and form isolated groups; no two Ag share an anion. All the bonds between cations and anions together form chains.

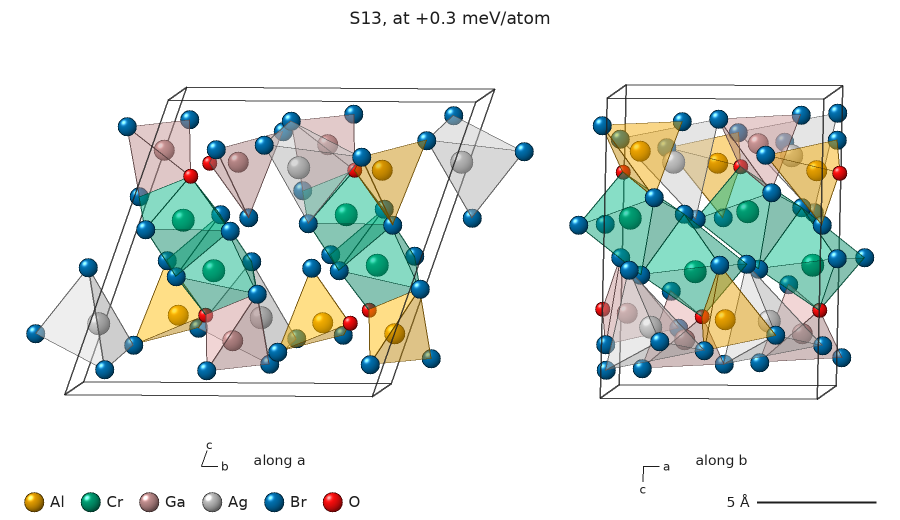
S13, at +0.3 meV/atom, seen along a (left) and along b (right), with its conventional cell outlined. Polyhedra are drawn round Al, Cr, Ga and Ag.

S14, with 52 atoms in the cell that was calculated:
P1; a 7.673, b 13.258, c 15.978, α 99.6, β 96.8, γ 105.8
Al 0.862 0.821 0.058
Al 0.352 0.250 0.149
Al 0.853 0.250 0.650
Al 0.649 0.749 0.853
Cr 0.182 0.591 0.464
Cr 0.319 0.407 0.038
Cr 0.681 0.591 0.964
Cr 0.820 0.407 0.538
Ga 0.633 0.174 0.440
Ga 0.147 0.750 0.348
Ga 0.371 0.825 0.562
Ga 0.131 0.174 0.940
Ag 0.865 0.234 0.108
Ag 0.637 0.763 0.396
Ag 0.366 0.233 0.607
Ag 0.138 0.766 0.897
Br 0.621 0.334 0.390
Br 0.155 0.911 0.045
Br 0.714 0.918 0.134
Br 0.403 0.600 0.031
Br 0.339 0.086 0.458
Br 0.878 0.666 0.112
Br 0.097 0.398 0.471
Br 0.789 0.080 0.365
Br 0.944 0.849 0.339
Br 0.990 0.561 0.315
Br 0.052 0.428 0.102
Br 0.553 0.151 0.162
Br 0.375 0.803 0.270
Br 0.448 0.569 0.399
Br 0.509 0.436 0.187
Br 0.131 0.197 0.229
Br 0.122 0.335 0.890
Br 0.665 0.912 0.544
Br 0.216 0.920 0.638
Br 0.904 0.600 0.532
Br 0.836 0.088 0.957
Br 0.381 0.664 0.612
Br 0.597 0.399 0.971
Br 0.286 0.078 0.866
Br 0.447 0.847 0.840
Br 0.492 0.563 0.816
Br 0.553 0.428 0.603
Br 0.056 0.152 0.662
Br 0.870 0.802 0.773
Br 0.948 0.571 0.900
Br 0.009 0.436 0.687
Br 0.632 0.195 0.729
O 0.267 0.256 0.045
O 0.235 0.742 0.458
O 0.768 0.255 0.545
O 0.734 0.745 0.958
Al has 4 Br/O at 1.74–2.38 Å; Cr has 6 Br/O at 1.95–2.55 Å; Ga has 4 Br/O at 1.84–2.42 Å; Ag has 4 Br at 2.60–2.88 Å.
Volume 29.20 Å³/atom. Energy +0.3 meV/atom.
By those neighbours, the Al polyhedra share corners with one another and form isolated groups; the Cr polyhedra share edges with one another and form isolated groups; the Ga polyhedra share corners with one another and form isolated groups; no two Ag share an anion. All the bonds between cations and anions together form chains.

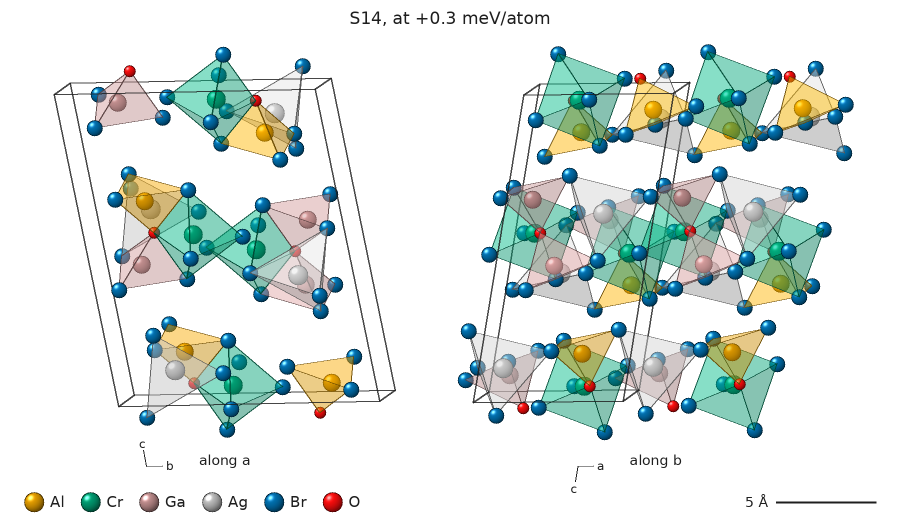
S14, at +0.3 meV/atom, seen along a (left) and along b (right), with its conventional cell outlined. Polyhedra are drawn round Al, Cr, Ga and Ag.

S15, with 52 atoms in the cell that was calculated:
P1; a 7.672, b 13.560, c 15.978, α 66.9, β 83.2, γ 86.9
Al 0.731 0.749 0.476
Al 0.278 0.250 0.522
Al 0.455 0.178 0.353
Al 0.231 0.748 0.976
Cr 0.389 0.407 0.332
Cr 0.619 0.591 0.666
Cr 0.890 0.408 0.832
Cr 0.118 0.591 0.166
Ga 0.961 0.174 0.851
Ga 0.048 0.825 0.148
Ga 0.548 0.825 0.648
Ga 0.775 0.249 0.027
Ag 0.251 0.765 0.510
Ag 0.759 0.233 0.487
Ag 0.753 0.765 0.010
Ag 0.258 0.235 0.986
Br 0.957 0.664 0.278
Br 0.210 0.086 0.913
Br 0.758 0.078 0.823
Br 0.608 0.399 0.768
Br 0.799 0.912 0.086
Br 0.053 0.334 0.720
Br 0.401 0.599 0.230
Br 0.252 0.919 0.176
Br 0.027 0.152 0.584
Br 0.214 0.436 0.467
Br 0.342 0.571 0.612
Br 0.982 0.848 0.414
Br 0.473 0.197 0.628
Br 0.666 0.428 0.386
Br 0.795 0.563 0.531
Br 0.536 0.803 0.370
Br 0.458 0.664 0.778
Br 0.703 0.087 0.411
Br 0.258 0.081 0.325
Br 0.106 0.399 0.269
Br 0.297 0.911 0.588
Br 0.549 0.332 0.222
Br 0.901 0.600 0.729
Br 0.752 0.920 0.675
Br 0.522 0.149 0.086
Br 0.713 0.438 0.966
Br 0.841 0.570 0.113
Br 0.482 0.846 0.915
Br 0.977 0.196 0.132
Br 0.166 0.429 0.886
Br 0.294 0.562 0.032
Br 0.037 0.802 0.870
O 0.643 0.743 0.583
O 0.365 0.253 0.415
O 0.143 0.743 0.084
O 0.867 0.257 0.913
Al has 4 Br/O at 1.74–2.38 Å; Cr has 6 Br/O at 1.95–2.55 Å; Ga has 4 Br/O at 1.84–2.42 Å; Ag has 4 Br at 2.60–2.88 Å.
Volume 29.20 Å³/atom. Energy +0.3 meV/atom.
By those neighbours, the Al polyhedra share corners with one another and form isolated groups; the Cr polyhedra share edges with one another and form isolated groups; the Ga polyhedra share corners with one another and form isolated groups; no two Ag share an anion. All the bonds between cations and anions together form chains.

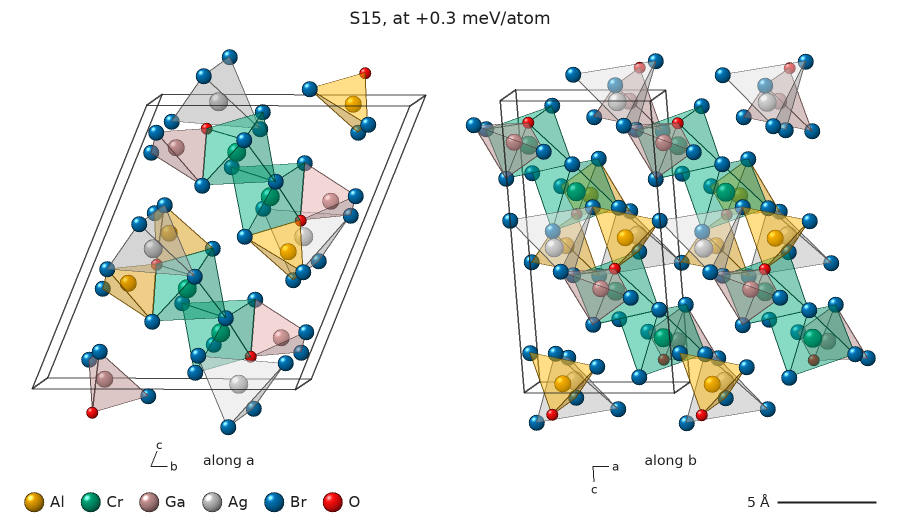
S15, at +0.3 meV/atom, seen along a (left) and along b (right), with its conventional cell outlined. Polyhedra are drawn round Al, Cr, Ga and Ag.

S87, with 26 atoms in the cell that was calculated:
P1; a 7.692, b 8.321, c 13.108, α 85.5, β 89.0, γ 67.9
Al 0.201 0.493 0.673
Al 0.217 0.093 0.739
Cr 0.172 0.361 0.891
Cr 0.488 0.304 0.105
Ga 0.458 0.164 0.327
Ga 0.440 0.582 0.258
Ag 0.911 0.231 0.303
Ag 0.744 0.438 0.692
Br 0.460 0.018 0.176
Br 0.726 0.047 0.426
Br 0.938 0.616 0.574
Br 0.829 0.495 0.873
Br 0.456 0.466 0.573
Br 0.200 0.644 0.818
Br 0.831 0.169 0.123
Br 0.705 0.578 0.341
Br 0.957 0.090 0.658
Br 0.170 0.058 0.918
Br 0.139 0.431 0.072
Br 0.197 0.197 0.426
Br 0.491 0.905 0.685
Br 0.521 0.234 0.923
Br 0.491 0.607 0.076
Br 0.160 0.765 0.312
O 0.449 0.359 0.247
O 0.210 0.305 0.745
Al has 4 Br/O at 1.74–2.38 Å; Cr has 6 Br/O at 1.95–2.57 Å; Ga has 4 Br/O at 1.84–2.42 Å; Ag has 4 Br at 2.59–2.85 Å.
Volume 29.81 Å³/atom. Energy +2.6 meV/atom.
By those neighbours, the Al polyhedra share corners with one another and form isolated groups; the Cr polyhedra share edges with one another and form isolated groups; the Ga polyhedra share corners with one another and form isolated groups; no two Ag share an anion. All the bonds between cations and anions together form chains.

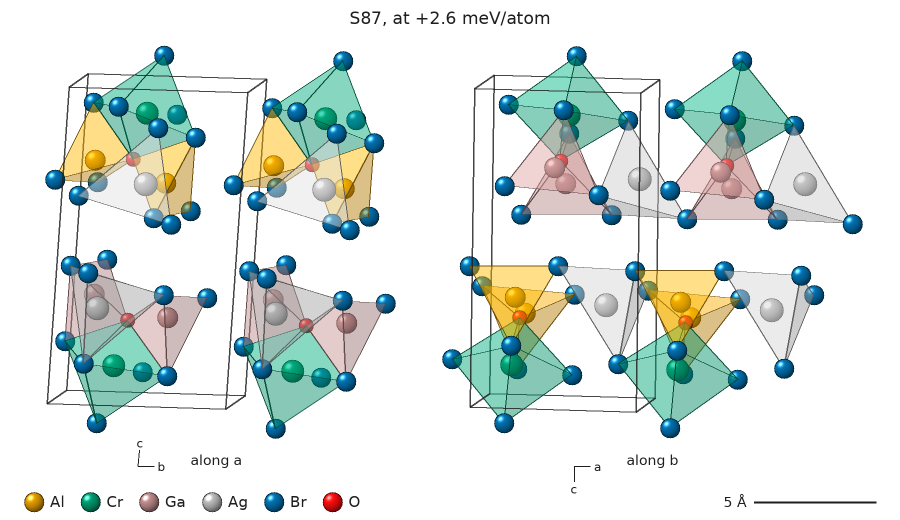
S87, at +2.6 meV/atom, seen along a (left) and along b (right), with its conventional cell outlined. Polyhedra are drawn round Al, Cr, Ga and Ag.

S89, with 52 atoms in the cell that was calculated:
P1; a 7.651, b 14.274, c 15.563, α 67.3, β 84.4, γ 84.0
Al 0.456 0.676 0.894
Al 0.689 0.258 0.611
Al 0.955 0.675 0.394
Al 0.763 0.741 0.565
Cr 0.340 0.893 0.869
Cr 0.611 0.107 0.808
Cr 0.841 0.892 0.369
Cr 0.112 0.106 0.309
Ga 0.494 0.329 0.785
Ga 0.257 0.740 0.070
Ga 0.993 0.328 0.285
Ga 0.195 0.259 0.107
Ag 0.989 0.300 0.762
Ag 0.967 0.697 0.910
Ag 0.485 0.301 0.266
Ag 0.463 0.697 0.414
Br 0.430 0.180 0.919
Br 0.699 0.425 0.803
Br 0.261 0.576 0.874
Br 0.066 0.877 0.808
Br 0.704 0.577 0.953
Br 0.520 0.820 0.758
Br 0.884 0.125 0.870
Br 0.943 0.341 0.575
Br 0.001 0.658 0.101
Br 0.180 0.921 0.008
Br 0.327 0.074 0.759
Br 0.244 0.426 0.722
Br 0.950 0.686 0.681
Br 0.623 0.926 0.919
Br 0.770 0.080 0.668
Br 0.001 0.315 0.993
Br 0.931 0.178 0.420
Br 0.196 0.425 0.303
Br 0.203 0.576 0.454
Br 0.567 0.875 0.308
Br 0.758 0.577 0.374
Br 0.021 0.819 0.259
Br 0.385 0.123 0.370
Br 0.452 0.341 0.076
Br 0.509 0.659 0.601
Br 0.683 0.919 0.509
Br 0.829 0.072 0.259
Br 0.742 0.426 0.223
Br 0.452 0.685 0.183
Br 0.124 0.925 0.419
Br 0.272 0.078 0.169
Br 0.503 0.313 0.496
O 0.591 0.250 0.720
O 0.363 0.750 0.955
O 0.090 0.248 0.222
O 0.862 0.748 0.457
Al has 4 Br/O at 1.74–2.38 Å; Cr has 6 Br/O at 1.94–2.57 Å; Ga has 4 Br/O at 1.84–2.41 Å; Ag has 4 Br at 2.58–2.88 Å.
Volume 29.92 Å³/atom. Energy +3.8 meV/atom.
By those neighbours, the Al polyhedra share corners with one another and form isolated groups; the Cr polyhedra share edges with one another and form isolated groups; the Ga polyhedra share corners with one another and form isolated groups; no two Ag share an anion. All the bonds between cations and anions together form chains.

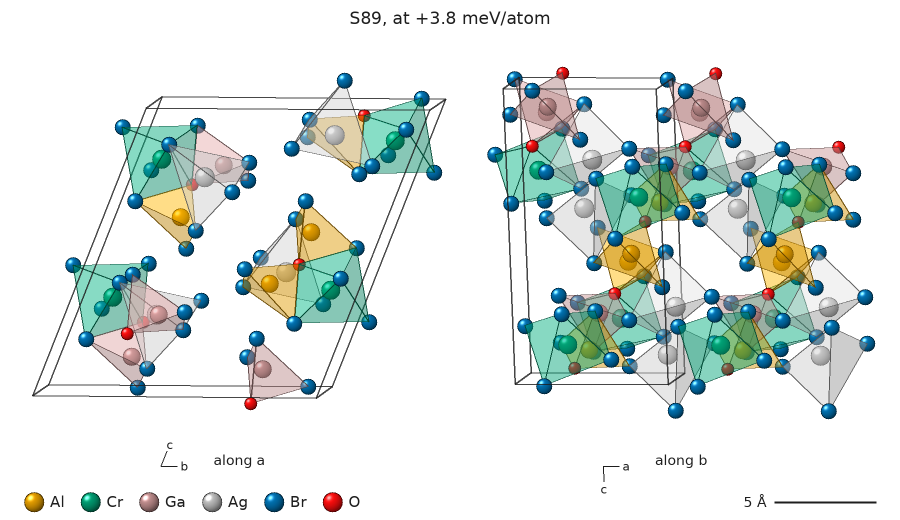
S89, at +3.8 meV/atom, seen along a (left) and along b (right), with its conventional cell outlined. Polyhedra are drawn round Al, Cr, Ga and Ag.

S94, with 52 atoms in the cell that was calculated:
P1; a 8.859, b 13.451, c 14.147, α 105.6, β 100.5, γ 94.2
Al 0.475 0.846 0.818
Al 0.026 0.653 0.184
Al 0.975 0.346 0.818
Al 0.740 0.510 0.755
Cr 0.369 0.852 0.605
Cr 0.132 0.647 0.397
Cr 0.869 0.351 0.605
Cr 0.631 0.147 0.397
Ga 0.267 0.485 0.246
Ga 0.234 0.014 0.756
Ga 0.520 0.155 0.180
Ga 0.766 0.984 0.246
Ag 0.843 0.407 0.203
Ag 0.656 0.093 0.800
Ag 0.345 0.905 0.204
Ag 0.159 0.593 0.800
Br 0.971 0.771 0.326
Br 0.819 0.544 0.078
Br 0.355 0.759 0.909
Br 0.127 0.727 0.576
Br 0.682 0.955 0.924
Br 0.531 0.728 0.676
Br 0.375 0.771 0.426
Br 0.146 0.740 0.094
Br 0.382 0.172 0.840
Br 0.202 0.990 0.578
Br 0.893 0.534 0.382
Br 0.487 0.520 0.195
Br 0.013 0.978 0.807
Br 0.608 0.965 0.621
Br 0.299 0.508 0.424
Br 0.117 0.327 0.162
Br 0.472 0.273 0.328
Br 0.313 0.042 0.076
Br 0.855 0.259 0.908
Br 0.626 0.228 0.576
Br 0.184 0.454 0.923
Br 0.029 0.227 0.676
Br 0.875 0.271 0.427
Br 0.648 0.241 0.091
Br 0.883 0.668 0.839
Br 0.703 0.491 0.580
Br 0.390 0.035 0.381
Br 0.987 0.020 0.195
Br 0.519 0.480 0.805
Br 0.109 0.464 0.621
Br 0.797 0.007 0.424
Br 0.617 0.826 0.161
O 0.144 0.591 0.256
O 0.357 0.907 0.747
O 0.644 0.091 0.257
O 0.856 0.409 0.748
Al has 4 Br/O at 1.74–2.38 Å; Cr has 6 Br/O at 1.94–2.57 Å; Ga has 4 Br/O at 1.83–2.42 Å; Ag has 4 Br at 2.59–2.90 Å.
Volume 30.45 Å³/atom. Energy +5.6 meV/atom.
By those neighbours, the Al polyhedra share corners with one another and form isolated groups; the Cr polyhedra share edges with one another and form isolated groups; the Ga polyhedra share corners with one another and form isolated groups; no two Ag share an anion. All the bonds between cations and anions together form chains.

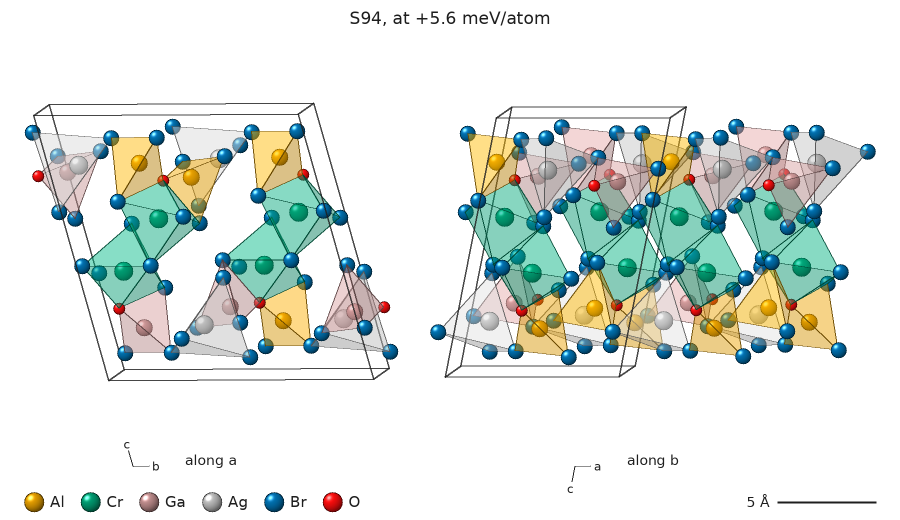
S94, at +5.6 meV/atom, seen along a (left) and along b (right), with its conventional cell outlined. Polyhedra are drawn round Al, Cr, Ga and Ag.

The lowest state's formation energy from the elements is -1.177 eV per atom. It lies at +86.0 meV/atom against the lowest mixture of the competing phases that were tried. At 0 K in this potential, AlCrGaAgBr8O is unstable against decomposition into CrBr3, Al2O3, GaBr3, AlAgBr4 and GaAgBr4. In this potential, at 100, 200, 300 and 450 K AlCrGaAgBr8O is unstable, and would split into Al2O3, AlAgBr4, CrBr3, GaAgBr4 and GaBr3; at 600 K it is unstable, and would split into Al2O3, AlAgBr4, CrBr3, GaAgBr4 and GaBr3 gas; at 750 K it is unstable, and would split into AgBr, Al2O3, CrBr3, Al2Br6 gas and GaBr3 gas; at 900 K it is unstable, and would split into AgBr, Al2O3, CrBr3, AlBr3 gas and GaBr3 gas.
